# Inelastic neutron scattering: BaMgZnCd2O5, polymorph S67

The nominal charges in BaMgZnCd2O5 are Ba +2, Mg +2, Zn +2, Cd +2 and O -2.

The phonons here are calculated in the learned interatomic potential that was used for the structure search.

A neutron that creates a phonon loses that phonon's energy, so the scattering at each momentum transfer Q maps the spectrum. For one mode of angular frequency ω and eigenvector e, the strength is |Σ b·exp(−Q·U·Q/2)·(Q·e)/√m|²·(n + 1)·ħ/(2ω). Σ runs over the primitive cell's N atoms, b is the natural element's coherent scattering length in pymatgen's table, U the atom's mean square displacement, m its mass and n the mode's occupation. The dynamical matrix is taken at Q with the atoms' positions in its phases, so e already holds the phase factor through which the atoms interfere. S(Q, E) is the sum of the strengths in an energy bin, averaged over the directions of Q, and divided by N and by the bin's width. Modes under 0.1 THz are left out.

## Polymorph S67

The phonons are the learned potential's, from a supercell of 3420 atoms. In each of 40 shells of Q, 0.25 1/Å thick, 100 vectors were drawn at random. The table gives S(Q, E) in thousandths of fm² per meV and atom, averaged over ranges of Q in 1/Å. Empty rows are skipped. Below the optical modes the scattering comes from few of the vectors, and is the least sure. Warming fills the low modes, but its thermal factor also weakens every one-phonon line, so the warm spectrum can lie under the cold one at high energies.

| Energy (meV) | 20 K, Q 0 to 2 | 20 K, Q 2 to 4 | 20 K, Q 4 to 6 | 20 K, Q 6 to 8 | 20 K, Q 8 to 10 | 300 K, Q 2 to 10 |
| --- | --- | --- | --- | --- | --- | --- |
| 0.0 to 2.2 | 0.1 | 0.5 | 2.1 | 4.8 | 3.3 | 21.3 |
| 2.2 to 4.3 | 0.1 | 3.2 | 3.7 | 9.0 | 17.5 | 44.9 |
| 4.3 to 6.5 | 0.1 | 6.3 | 11.0 | 17.7 | 41.6 | 72.1 |
| 6.5 to 8.7 | 0.5 | 13.2 | 22.8 | 53.9 | 73.8 | 117.2 |
| 8.7 to 10.8 | 0.9 | 15.7 | 33.8 | 69.3 | 106.3 | 134.1 |
| 10.8 to 13.0 | 1.1 | 17.7 | 40.4 | 77.2 | 118.3 | 130.1 |
| 13.0 to 15.2 | 1.2 | 16.5 | 37.9 | 82.4 | 121.6 | 117.8 |
| 15.2 to 17.3 | 1.2 | 16.7 | 35.1 | 81.8 | 110.4 | 100.5 |
| 17.3 to 19.5 | 1.3 | 13.3 | 29.3 | 59.6 | 81.4 | 69.4 |
| 19.5 to 21.7 | 1.2 | 11.8 | 27.3 | 56.2 | 76.0 | 59.6 |
| 21.7 to 23.8 | 1.2 | 11.1 | 24.4 | 50.9 | 71.8 | 52.0 |
| 23.8 to 26.0 | 1.3 | 13.8 | 31.2 | 60.7 | 92.6 | 61.8 |
| 26.0 to 28.2 | 2.2 | 19.2 | 51.5 | 89.9 | 129.5 | 86.8 |
| 28.2 to 30.3 | 2.2 | 19.8 | 54.3 | 92.9 | 134.4 | 86.5 |
| 30.3 to 32.5 | 2.3 | 19.0 | 50.1 | 93.2 | 133.9 | 82.1 |
| 32.5 to 34.7 | 1.8 | 15.8 | 42.1 | 78.0 | 110.1 | 66.3 |
| 34.7 to 36.8 | 1.7 | 13.5 | 36.2 | 65.5 | 91.7 | 54.4 |
| 36.8 to 39.0 | 1.7 | 13.5 | 37.2 | 63.8 | 93.1 | 53.3 |
| 39.0 to 41.2 | 1.4 | 10.5 | 26.9 | 50.2 | 75.5 | 40.9 |
| 41.2 to 43.3 | 1.3 | 8.1 | 21.7 | 40.6 | 61.1 | 32.3 |
| 43.3 to 45.5 | 1.4 | 7.6 | 20.7 | 37.6 | 53.2 | 28.9 |
| 45.5 to 47.7 | 1.1 | 6.2 | 16.7 | 30.0 | 44.1 | 23.1 |
| 47.7 to 49.8 | 1.0 | 7.4 | 18.2 | 32.2 | 49.5 | 25.4 |
| 49.8 to 52.0 | 0.8 | 5.3 | 14.1 | 25.3 | 38.3 | 19.4 |
| 52.0 to 54.2 | 0.7 | 5.1 | 12.3 | 20.8 | 34.1 | 16.7 |
| 54.2 to 56.3 | 1.1 | 7.2 | 18.8 | 31.4 | 49.4 | 24.5 |
| 56.3 to 58.5 | 1.1 | 5.8 | 16.5 | 29.9 | 45.7 | 22.3 |
| 58.5 to 60.7 | 0.9 | 4.9 | 13.2 | 20.9 | 32.3 | 16.1 |
| 60.7 to 62.8 | 1.5 | 7.6 | 19.5 | 34.6 | 49.7 | 25.0 |
| 62.8 to 65.0 | 1.2 | 5.8 | 15.3 | 25.1 | 40.2 | 19.2 |
| 65.0 to 67.2 | 1.3 | 6.1 | 17.8 | 28.6 | 45.6 | 21.9 |
| 67.2 to 69.3 | 1.9 | 7.8 | 21.3 | 35.5 | 53.9 | 26.2 |
| 69.3 to 71.5 | 1.3 | 5.3 | 14.4 | 24.3 | 38.2 | 18.1 |
| 71.5 to 73.7 | 0.7 | 2.4 | 6.2 | 11.0 | 18.0 | 8.2 |
| 73.7 to 75.8 | 0.3 | 1.3 | 3.5 | 6.0 | 9.3 | 4.4 |
| 75.8 to 78.0 | 0.1 | 0.8 | 2.1 | 3.4 | 5.9 | 2.6 |
| 78.0 to 80.2 | 0.0 | 0.3 | 0.8 | 1.5 | 2.9 | 1.2 |
| 80.2 to 82.3 | 0.0 | 0.2 | 0.3 | 0.5 | 0.8 | 0.4 |
| 82.3 to 84.5 | 0.0 | 0.0 | 0.0 | 0.0 | 0.2 | 0.1 |
| 84.5 to 86.7 | 0.0 | 0.0 | 0.0 | 0.0 | 0.0 | 0.0 |

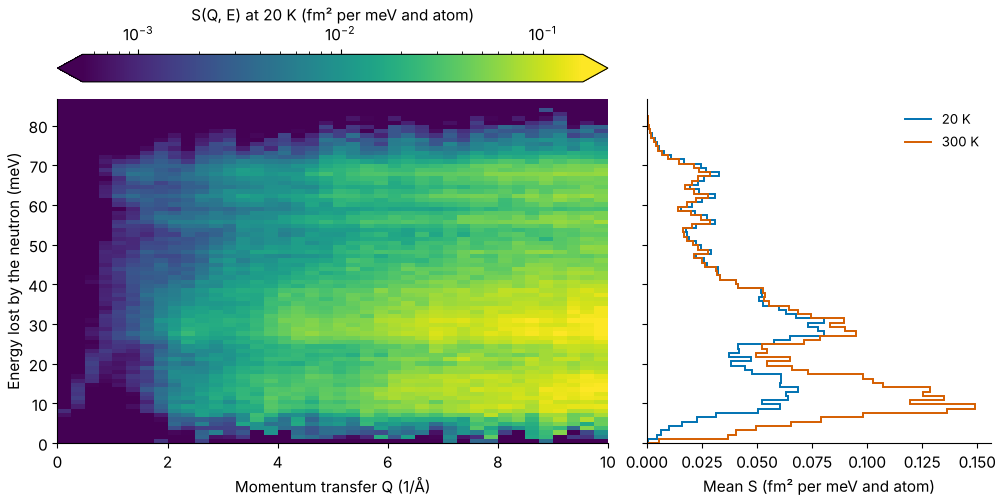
The coherent one-phonon scattering by a powder of S67 at 20 K (left, on a logarithmic scale), and its mean over Q from 2 to 10 1/Å at two temperatures (right). The speckle comes from sampling 100 vectors in each shell of Q.

These are the peaks of the mean spectrum at 20 K. A peak is a bin, 1.08 meV wide, that stands over three combined standard errors above the dip between it and any higher one. The search starts after the first bin that lies wholly above 0.1 THz, and at most the ten highest are listed.

| Energy (meV) | THz | S (fm² per meV and atom) | Standard error of S over ten batches of directions |
| --- | --- | --- | --- |
| 9.2 | 2.23 | 0.0603 | ±0.0014 |
| 13.5 | 3.27 | 0.0687 | ±0.0012 |
| 21.1 | 5.11 | 0.0473 | ±0.0017 |
| 27.6 | 6.68 | 0.0802 | ±0.0009 |
| 30.9 | 7.47 | 0.0803 | ±0.0018 |
| 48.2 | 11.66 | 0.0292 | ±0.0009 |
| 55.8 | 13.49 | 0.0311 | ±0.0006 |
| 62.3 | 15.06 | 0.0309 | ±0.0007 |
| 67.7 | 16.37 | 0.0326 | ±0.0006 |

## Limits

As a test, six supercells were drawn from the harmonic phonons' own distribution of displacements, with zero-point motion. This is the rms force that the harmonic constants miss in them, as a share of the whole, at the first of 100, 300 and 600 K where it passes 40%. The test's supercell is smaller than the phonons', and has harmonic constants of its own. A large share need not shift an element's mean frequency much.

| T (K) | All atoms of S67 | O | Mg | Zn | Cd | Ba |
| --- | --- | --- | --- | --- | --- | --- |
| 600 | 44% | 43% | 51% | 48% | 39% | 35% |

The bars cover the sampling alone. Incoherent scattering, absorption, scattering by several phonons and the modes' widths are left out, as is which Q and E an instrument can reach. With the force constants interpolated between the supercell's own wave vectors, S67 has imaginary modes down to 0.56i THz, which are left out of any sum that meets them. At Γ, where nothing is interpolated, the lowest is 0.56i THz. So the structure may distort when cold, and values that hang on the lowest modes are unsure. In S67 44% of the rms force at 600 K isn't harmonic, so its values at that temperature and above are rough. No separate long-range electric term is added to the phonons, so the splitting of longitudinal from transverse optical modes is missing at Γ and rough near it. Neutrons are strongly absorbed by natural Cd, and that absorption is left out. The scattering length of Cd is complex and depends on energy, and one real number is used for it.
